# Bound pairs of defects: Ti6Sn2PbBr36, polymorph F1

The nominal charges in Ti6Sn2PbBr36 are Ti +4, Sn +4, Pb +4 and Br -1.

Defects of opposite charge attract, and two antisites that undo each other can sit side by side. So the cheapest neutral exchanges or pairs of vacancies were put in one cell and relaxed, the first on its chosen site and the second on the nearest site of its kind. A vacancy near its own interstitial wasn't tried. Such a pair may heal, but where it doesn't it can be much cheaper than the two apart. Such a cell is neutral, but its dipole still meets its images. That is taken away as for two point charges, of the size that the two have when apart, in the static permittivity, and half of it joins the error bar, taken at their nominal charges if those are larger.

The supercell of 90 atoms, the settings of VASP's r²SCAN+rVV10, the formation energy and the crystal's chemical potentials are those of the native point defects. There the perfect cell's energy was −1401.6158 eV, and HSE06's band edges gave E_v = −1.643 eV and a gap of 2.70 eV.

## The Sn-on-Ti antisite with the Ti-on-Sn antisite

The two sites are 6.18 Å apart in the perfect crystal. VASP printed this energy after each step of the relaxation, in eV, and then these last iterations.

```
   1 F= -.14005802E+04 E0= -.14005802E+04  d E =-.922629E-16
   1 F= -.14012025E+04 E0= -.14012025E+04  d E =-.140120E+04
   2 F= -.14014001E+04 E0= -.14014001E+04  d E =-.140140E+04
   3 F= -.14015617E+04 E0= -.14015617E+04  d E =-.140156E+04
   4 F= -.14016168E+04 E0= -.14016168E+04  d E =-.140162E+04
   5 F= -.14016211E+04 E0= -.14016211E+04  d E =-.140162E+04
   6 F= -.14016231E+04 E0= -.14016231E+04  d E =-.140162E+04
   7 F= -.14016233E+04 E0= -.14016233E+04  d E =-.140162E+04
   8 F= -.14016236E+04 E0= -.14016236E+04  d E =-.140162E+04
   1 F= -.14016238E+04 E0= -.14016238E+04  d E =-.313597E-27

       N       E                     dE             d eps       ncg     rms          rms(c)
DAV:   1    -0.140164777138E+04   -0.14016E+04   -0.66776E-01   768   0.174E+00    0.164E+00
DAV:   2    -0.140163144418E+04    0.16327E-01   -0.82636E-02   768   0.726E-01    0.525E-01
DAV:   3    -0.140162378982E+04    0.76544E-02   -0.24778E-02   840   0.354E-01    0.212E-01
DAV:   4    -0.140162383229E+04   -0.42468E-04   -0.11421E-02   960   0.182E-01    0.148E-01
DAV:   5    -0.140162385765E+04   -0.25366E-04   -0.18511E-03   808   0.753E-02    0.111E-01
DAV:   6    -0.140162376157E+04    0.96085E-04   -0.75276E-04   616   0.615E-02
   1 F= -.14016238E+04 E0= -.14016238E+04  d E =-.313597E-27

  free  energy   TOTEN  =     -1401.62376157 eV
  energy  without entropy=    -1401.62376157  energy(sigma->0) =    -1401.62376157
```

With the other k-point the same atoms gave this.

```
   1 F= -.14016257E+04 E0= -.14016257E+04  d E =-.682945E-11
```

Among the native defects, the two relaxed states gave these values.

| State | E_defect − E_perfect (eV) | Far atoms' constant (V) | E_corr (eV) | E_f against the pure elements, at E_F = 0 (eV) |
|---|---|---|---|---|
| Sn-on-Ti antisite at 0 | −8.715 | 0.000 | 0.000 | 2.92 |
| Ti-on-Sn antisite at 0 | 8.706 | 0.000 | 0.000 | −2.93 |

The pair's cell lies −1401.6238 − (−1401.6158) = −0.008 eV from the perfect one, and its largest force ended at 0.023 eV/Å. The relaxation and the second sampling of k took 23 min of wall time on 16 CPU cores. Far apart the two are cheapest at charges 0 and 0, where they cost (−8.715) + (0.000) + (8.706) + (0.000) = −0.009 eV, counting each one's difference and its correction. Their binding energy is −0.009 − (−0.008) = 0.00 ± 0.01 eV, where a positive value means that they attract. The error bar covers the k-points, the corrections and the three relaxations, and leaves out strain between images and the functional. An exchange adds and removes nothing, so the pair costs −0.01 eV under any conditions.

## The Pb-on-Sn antisite with the Sn-on-Pb antisite

The two sites are 6.18 Å apart in the perfect crystal. VASP printed this energy after each step of the relaxation, in eV, and then these last iterations.

```
   1 F= -.14012142E+04 E0= -.14012142E+04  d E =-.119194E-36
   1 F= -.14006334E+04 E0= -.14006334E+04  d E =-.140063E+04
   2 F= -.14014418E+04 E0= -.14014418E+04  d E =-.140144E+04
   3 F= -.14015804E+04 E0= -.14015804E+04  d E =-.140158E+04
   4 F= -.14016110E+04 E0= -.14016110E+04  d E =-.140161E+04
   5 F= -.14016127E+04 E0= -.14016127E+04  d E =-.140161E+04
   6 F= -.14016129E+04 E0= -.14016129E+04  d E =-.140161E+04
   7 F= -.14016133E+04 E0= -.14016133E+04  d E =-.140161E+04
   1 F= -.14016136E+04 E0= -.14016136E+04  d E =-.105364E-25

       N       E                     dE             d eps       ncg     rms          rms(c)
DAV:   1    -0.140164203539E+04   -0.14016E+04   -0.73933E-01   768   0.185E+00    0.196E+00
DAV:   2    -0.140162176978E+04    0.20266E-01   -0.92716E-02   760   0.781E-01    0.566E-01
DAV:   3    -0.140161342511E+04    0.83447E-02   -0.32843E-02   816   0.366E-01    0.209E-01
DAV:   4    -0.140161359437E+04   -0.16926E-03   -0.11607E-02   952   0.176E-01    0.176E-01
DAV:   5    -0.140161357825E+04    0.16123E-04   -0.15217E-03   808   0.774E-02
   1 F= -.14016136E+04 E0= -.14016136E+04  d E =-.105364E-25

  free  energy   TOTEN  =     -1401.61357825 eV
  energy  without entropy=    -1401.61357825  energy(sigma->0) =    -1401.61357825
```

With the other k-point the same atoms gave this.

```
   1 F= -.14016163E+04 E0= -.14016163E+04  d E =-.457024E-41
```

Among the native defects, the two relaxed states gave these values.

| State | E_defect − E_perfect (eV) | Far atoms' constant (V) | E_corr (eV) | E_f against the pure elements, at E_F = 0 (eV) |
|---|---|---|---|---|
| Pb-on-Sn antisite at 0 | −30.304 | 0.000 | 0.000 | 1.26 |
| Sn-on-Pb antisite at 0 | 30.303 | 0.000 | 0.000 | −1.26 |

The pair's cell lies −1401.6136 − (−1401.6158) = 0.002 eV from the perfect one, and its largest force ended at 0.023 eV/Å. The relaxation and the second sampling of k took 50 min of wall time on 16 CPU cores. Far apart the two are cheapest at charges 0 and 0, where they cost (−30.304) + (0.000) + (30.303) + (0.000) = −0.001 eV, counting each one's difference and its correction. Their binding energy is −0.001 − (0.002) = 0.00 ± 0.01 eV, where a positive value means that they attract. The error bar covers the k-points, the corrections and the three relaxations, and leaves out strain between images and the functional. An exchange adds and removes nothing, so the pair costs 0.00 eV under any conditions.

## The Pb-on-Ti antisite with the Ti-on-Pb antisite

The two sites are 6.22 Å apart in the perfect crystal. VASP printed this energy after each step of the relaxation, in eV, and then these last iterations.

```
   1 F= -.13988436E+04 E0= -.13988436E+04  d E =-.218485E-47
   1 F= -.14017428E+04 E0= -.14017428E+04  d E =-.140174E+04
   2 F= -.14013228E+04 E0= -.14013228E+04  d E =-.140132E+04
   3 F= -.14015845E+04 E0= -.14015845E+04  d E =-.140158E+04
   4 F= -.14015840E+04 E0= -.14015840E+04  d E =-.140158E+04
   5 F= -.14015958E+04 E0= -.14015958E+04  d E =-.140160E+04
   6 F= -.14015957E+04 E0= -.14015957E+04  d E =-.140160E+04
   7 F= -.14015999E+04 E0= -.14015999E+04  d E =-.140160E+04
   8 F= -.14016011E+04 E0= -.14016011E+04  d E =-.140160E+04
   9 F= -.14016029E+04 E0= -.14016029E+04  d E =-.140160E+04
  10 F= -.14016031E+04 E0= -.14016031E+04  d E =-.140160E+04
  11 F= -.14016043E+04 E0= -.14016043E+04  d E =-.140160E+04
   1 F= -.14016045E+04 E0= -.14016045E+04  d E =-.766855E-25
   1 F= -.14015838E+04 E0= -.14015838E+04  d E =-.110589E-25
   1 F= -.14015838E+04 E0= -.14015838E+04  d E =-.149889E-33
   1 F= -.14015729E+04 E0= -.14015729E+04  d E =-.140157E+04
   2 F= -.14016017E+04 E0= -.14016017E+04  d E =-.140160E+04
   3 F= -.14016002E+04 E0= -.14016002E+04  d E =-.140160E+04
   4 F= -.14016040E+04 E0= -.14016040E+04  d E =-.140160E+04
   1 F= -.14016040E+04 E0= -.14016040E+04  d E =-.109505E-24

       N       E                     dE             d eps       ncg     rms          rms(c)
...
DAV:   3    -0.140160224776E+04    0.34631E-01   -0.12447E-01   856   0.850E-01    0.444E-01
DAV:   4    -0.140160459000E+04   -0.23422E-02   -0.62301E-02   944   0.373E-01    0.354E-01
DAV:   5    -0.140160450521E+04    0.84787E-04   -0.64362E-03   952   0.159E-01    0.269E-01
DAV:   6    -0.140160408955E+04    0.41566E-03   -0.45236E-03   928   0.127E-01    0.140E-01
DAV:   7    -0.140160409716E+04   -0.76110E-05   -0.34771E-03   888   0.980E-02    0.881E-02
DAV:   8    -0.140160400553E+04    0.91634E-04   -0.23363E-04   416   0.436E-02
   1 F= -.14016040E+04 E0= -.14016040E+04  d E =-.109505E-24

  free  energy   TOTEN  =     -1401.60400553 eV
  energy  without entropy=    -1401.60400553  energy(sigma->0) =    -1401.60400553
```

With the other k-point the same atoms gave this.

```
   1 F= -.14016077E+04 E0= -.14016077E+04  d E =-.127338E-11
```

Among the native defects, the two relaxed states gave these values.

| State | E_defect − E_perfect (eV) | Far atoms' constant (V) | E_corr (eV) | E_f against the pure elements, at E_F = 0 (eV) |
|---|---|---|---|---|
| Pb-on-Ti antisite at 0 | −39.013 | 0.000 | 0.000 | 4.19 |
| Ti-on-Pb antisite at 0 | 39.016 | 0.000 | 0.000 | −4.19 |

The pair's cell lies −1401.6040 − (−1401.6158) = 0.012 eV from the perfect one, and its largest force ended at 0.030 eV/Å. The last 6 of those steps, a run of their own, and the second sampling of k took 23 min of wall time on 16 CPU cores. Far apart the two are cheapest at charges 0 and 0, where they cost (−39.013) + (0.000) + (39.016) + (0.000) = 0.003 eV, counting each one's difference and its correction. Their binding energy is 0.003 − (0.012) = −0.01 ± 0.01 eV, where a positive value means that they attract. The error bar covers the k-points, the corrections and the three relaxations, and leaves out strain between images and the functional. An exchange adds and removes nothing, so the pair costs 0.01 eV under any conditions.

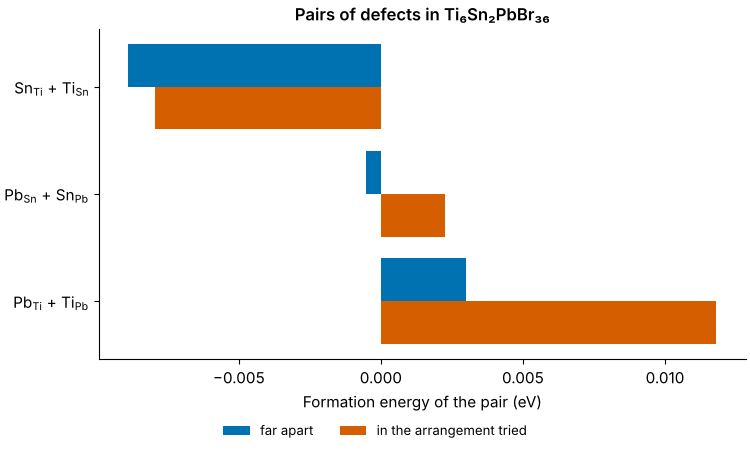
Each neutral pair's formation energy with its two defects far apart, and with the second on the nearest site of its kind to the first one's chosen site, which needn't be the closest pair in the crystal. The difference is their binding energy. A subscript is the site.

One arrangement of each pair was tried: the first defect on its chosen site, and the second on the nearest to that, which needn't be its own best. Another may bind more strongly.
